# The statistical mechanics of Zr5Se4Xe12N24Cl12

The nominal charges in Zr5Se4Xe12N24Cl12 are Zr +4, Se +4, Xe +4, N -3 and Cl -1. This works out the orderings within each of its polymorphs, which polymorph is lowest at each temperature, and whether it would split into other compounds. These energies come from a learned interatomic potential, not from DFT, and are for static structures at zero pressure. Heights are in meV per atom above the lowest state that the search found. A structure is given by its space group, its conventional cell in Å and degrees, and one atom of each site, with its Wyckoff position and fractional coordinates. Wave vectors and meshes refer to the primitive cell that was calculated, which isn't always the one printed. An atom's neighbours are those within 1.2 times the distance of its nearest, with each distance scaled by the two atoms' covalent radii, and any within the sum of those radii.

## Exchanges

The energy in eV to exchange two atoms and relax, from the cheapest to the dearest exchange tried:
In S1, in a cell of 57 atoms: N with Cl, 6.30 to 9.62; Se with Zr, 0.03 to 11.97; Se with Xe, 5.29 to 6.11; Zr with Xe, 3.29 to 11.74.
In S2, in a cell of 57 atoms: N with Cl, 5.92 to 9.48; Se with Zr, 0.02 to 11.85; Se with Xe, 5.26 to 6.11; Zr with Xe, 1.30 to 8.07.
In S3, in a cell of 57 atoms: N with Cl, 6.12 to 9.48; Se with Zr, 0.17 to 12.00; Se with Xe, 5.25 to 6.13; Zr with Xe, 3.32 to 10.56.
In S4, in a cell of 57 atoms: N with Cl, 6.27 to 9.45; Se with Zr, 1.75 to 12.05; Se with Xe, 5.28 to 6.12; Zr with Xe, 0.86 to 11.13.
In S5, in a cell of 57 atoms: N with Cl, 5.56 to 9.46; Se with Zr, 0.01 to 12.01; Se with Xe, 5.32 to 6.13; Zr with Xe, 2.11 to 10.08.
In S6, in a cell of 57 atoms: N with Cl, 5.93 to 9.67; Se with Zr, 0.01 to 11.98; Se with Xe, 5.28 to 6.12; Zr with Xe, 3.21 to 8.06.
In S7, in a cell of 57 atoms: N with Cl, 5.91 to 9.53; Se with Zr, 0.09 to 11.85; Se with Xe, 3.47 to 6.04; Zr with Xe, 2.63 to 7.76.
In S8, in a cell of 57 atoms: N with Cl, 5.87 to 9.46; Se with Zr, 0.01 to 11.54; Se with Xe, 5.25 to 6.13; Zr with Xe, 1.94 to 8.74.
In S9, in a cell of 57 atoms: N with Cl, 5.86 to 9.50; Se with Zr, 2.96 to 11.91; Se with Xe, 5.24 to 6.08; Zr with Xe, 3.28 to 9.17.
In S10, in a cell of 57 atoms: N with Cl, 5.95 to 9.46; Se with Zr, 2.88 to 11.74; Se with Xe, 5.28 to 6.12; Zr with Xe, 0.97 to 8.82.
In S11, in a cell of 57 atoms: N with Cl, 0.37 to 9.45; Se with Zr, 1.37 to 11.94; Se with Xe, 5.33 to 6.10; Zr with Xe, 2.02 to 7.69.
In S12, in a cell of 57 atoms: N with Cl, 5.87 to 9.65; Se with Zr, 2.90 to 11.89; Se with Xe, 5.28 to 6.08; Zr with Xe, 1.70 to 7.98.
In S4848, in a cell of 57 atoms: N with Cl, -0.60 to 8.53; Se with Zr, -1.96 to 1.00; Se with Xe, -0.76 to 7.10; Zr with Xe, -8.81 to 6.05.

## Framework F1

Framework F1 was taken from state S1. In its cell of 57 atoms, Se and Zr share sites, which gives 126 arrangements. With the shared sites taken as alike it has space group P1, and 1 symmetry operations map the cell on itself. Symmetry leaves 126 distinct ones, and all were relaxed. In 123 the atoms left the framework as they relaxed. Most random orderings don't keep this framework.

At 300 K, kT = 0.02585 eV. For F1, the 10 largest terms g exp(−ΔE/kT), with ΔE in eV for the cell of 57 atoms above its lowest ordering, and g the number of arrangements that an ordering stands for:
1 × exp(−0.0000/0.02585) = 1
1 × exp(−0.0257/0.02585) = 0.3699
1 × exp(−0.0378/0.02585) = 0.2318
1 × exp(−0.0448/0.02585) = 0.1768
1 × exp(−2.0971/0.02585) = 5.882e-36
1 × exp(−2.3367/0.02585) = 5.558e-40
1 × exp(−2.4664/0.02585) = 3.677e-42
1 × exp(−2.5576/0.02585) = 1.08e-43
1 × exp(−2.5892/0.02585) = 3.191e-44
1 × exp(−2.6999/0.02585) = 4.399e-46
The other 116 orderings add 0.
Z = 1.779, so F = −kT ln Z = -0.0149 eV for the cell, or -0.26 meV/atom. The mean ΔE is 0.0147 eV, so S = ln Z + ⟨ΔE⟩/kT = 0.576 + 0.570 = 1.145 k for the cell, against ln 126 = 4.836 k for a random arrangement.

At 900 K, kT = 0.07756 eV. For F1, the 10 largest terms g exp(−ΔE/kT), with ΔE in eV for the cell of 57 atoms above its lowest ordering, and g the number of arrangements that an ordering stands for:
1 × exp(−0.0000/0.07756) = 1
1 × exp(−0.0257/0.07756) = 0.7179
1 × exp(−0.0378/0.07756) = 0.6143
1 × exp(−0.0448/0.07756) = 0.5612
1 × exp(−2.0971/0.07756) = 1.805e-12
1 × exp(−2.3367/0.07756) = 8.222e-14
1 × exp(−2.4664/0.07756) = 1.543e-14
1 × exp(−2.5576/0.07756) = 4.762e-15
1 × exp(−2.5892/0.07756) = 3.172e-15
1 × exp(−2.6999/0.07756) = 7.605e-16
The other 116 orderings add 8.882e-16.
Z = 2.893, so F = −kT ln Z = -0.0824 eV for the cell, or -1.45 meV/atom. The mean ΔE is 0.0231 eV, so S = ln Z + ⟨ΔE⟩/kT = 1.062 + 0.298 = 1.360 k for the cell, against ln 126 = 4.836 k for a random arrangement.

For F1 against temperature: the mean energy and the free energy of the arrangements (meV/atom above the lowest state, without vibrations), their entropy and heat capacity (k per atom), the lowest ordering's share, and the Warren–Cowley parameters of nearest shared sites (Se-Zr), which are negative where unlike neighbours are commoner than by chance. Where the atoms' sizes differ much, that shell can miss the longer bonds, and since the parameters are normalised by the overall composition they can then pass their usual bounds. An ordering's symmetry copies count as arrangements here. A random arrangement's entropy is 0.085 k per atom.
100 K: E 0.0, F 0.0, S 0.005, C 0.013, lowest 94%, α -0.96; 6.4% has left the framework
200 K: E +0.2, F -0.1, S 0.016, C 0.014, lowest 71%, α -0.73; 29% has left the framework
300 K: E +0.3, F -0.3, S 0.020, C 0.008, lowest 56%, α -0.58; 44% has left the framework
450 K: E +0.3, F -0.5, S 0.022, C 0.004, lowest 45%, α -0.47; 55% has left the framework
600 K: E +0.4, F -0.8, S 0.023, C 0.002, lowest 40%, α -0.42; 60% has left the framework
750 K: E +0.4, F -1.1, S 0.024, C 0.001, lowest 37%, α -0.38; 63% has left the framework
900 K: E +0.4, F -1.4, S 0.024, C 0.001, lowest 35%, α -0.36; 65% has left the framework
1050 K: E +0.4, F -1.8, S 0.024, C 0.001, lowest 33%, α -0.35; 67% has left the framework
1200 K: E +0.4, F -2.1, S 0.024, C 0.001, lowest 32%, α -0.34; 68% has left the framework
1500 K: E +0.4, F -2.7, S 0.024, C 0.000, lowest 31%, α -0.32; 69% has left the framework
1800 K: E +0.4, F -3.3, S 0.024, C 0.000, lowest 30%, α -0.31; 70% has left the framework

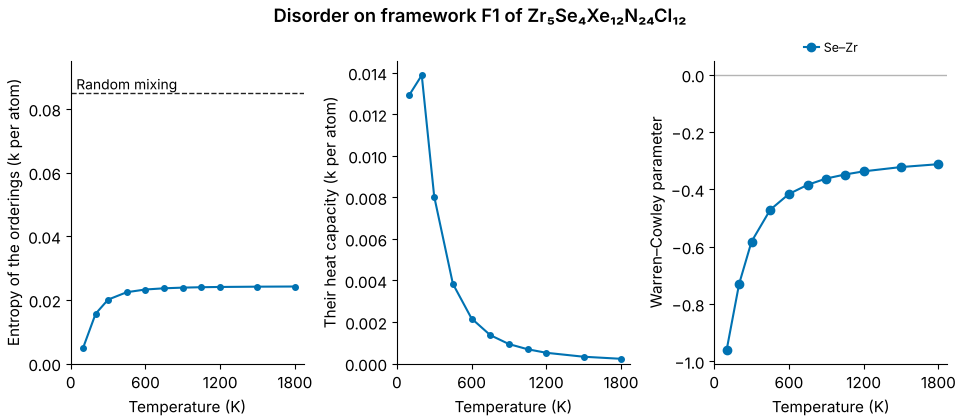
The orderings of framework F1 in equilibrium, without vibrations. Their entropy is 0.020 k per atom at 300 K and 0.024 at 900 K, against 0.085 for random mixing. A negative Warren–Cowley parameter means that unlike neighbours are commoner than by chance; up to 70% of the weight is on orderings that left the framework.

The lowest ordering of F1:
P1; a 10.471, b 13.227, c 13.744, α 76.5, β 78.2, γ 85.4
Zr 0.509 0.145 0.759
Zr 0.769 0.925 0.730
Zr 0.116 0.792 0.752
Zr 0.375 0.572 0.728
Zr 0.442 0.859 0.742
Se 0.208 0.884 0.854
Se 0.326 0.779 0.620
Se 0.674 0.835 0.627
Se 0.560 0.936 0.863
Xe 0.296 0.908 0.126
Xe 0.303 0.235 0.124
Xe 0.951 0.131 0.116
Xe 0.942 0.797 0.113
Xe 0.603 0.675 0.091
Xe 0.992 0.232 0.387
Xe 0.655 0.464 0.375
Xe 0.973 0.901 0.376
Xe 0.763 0.497 0.856
Xe 0.636 0.124 0.373
Xe 0.606 0.799 0.357
Xe 0.949 0.462 0.111
N 0.925 0.068 0.878
N 0.312 0.661 0.339
N 0.106 0.173 0.662
N 0.905 0.418 0.607
N 0.590 0.375 0.143
N 0.020 0.537 0.351
N 0.046 0.319 0.823
N 0.014 0.695 0.638
N 0.305 0.401 0.384
N 0.597 0.037 0.132
N 0.270 0.034 0.439
N 0.285 0.537 0.133
N 0.254 0.613 0.089
N 0.337 0.324 0.370
N 0.664 0.006 0.072
N 0.315 0.010 0.368
N 0.080 0.342 0.885
N 0.962 0.606 0.367
N 0.644 0.313 0.109
N 0.969 0.658 0.590
N 0.246 0.688 0.402
N 0.166 0.232 0.605
N 0.836 0.357 0.614
N 0.874 0.024 0.839
Cl 0.421 0.042 0.642
Cl 0.460 0.677 0.844
Cl 0.304 0.139 0.864
Cl 0.490 0.292 0.630
Cl 0.393 0.426 0.859
Cl 0.257 0.509 0.629
Cl 0.628 0.206 0.859
Cl 0.143 0.611 0.843
Cl 0.011 0.940 0.637
Cl 0.739 0.107 0.642
Cl 0.582 0.575 0.625
Cl 0.873 0.776 0.845
Zr has 2 to 5 Cl at 2.33–2.70 Å (uncounted ones from 2.65, among them N); N–N contacts of 1.10 Å.
Volume 31.77 Å³/atom. Energy 0.0 meV/atom.

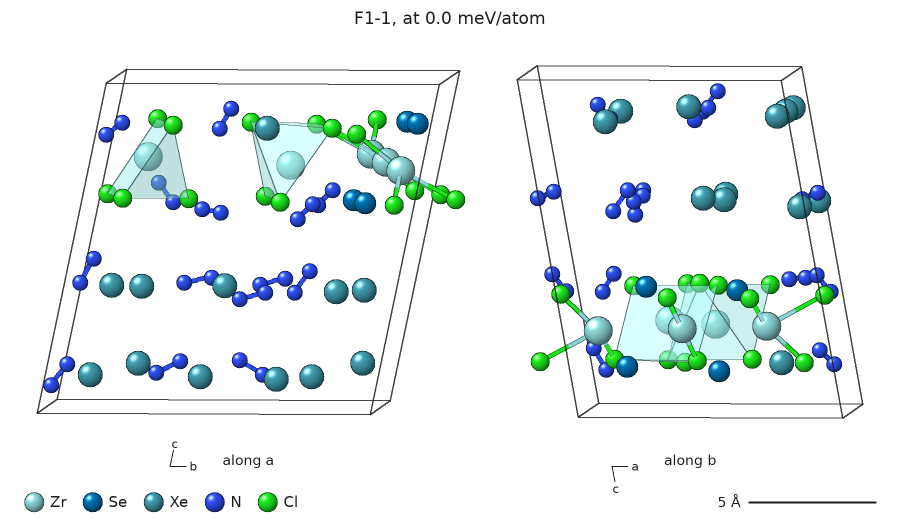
F1-1, at 0.0 meV/atom, seen along a (left) and along b (right), with its conventional cell outlined. Polyhedra are drawn round Zr where four to nine neighbours enclose it.

The special quasirandom structure of F1, relaxed:
P1; a 11.163, b 13.534, c 13.890, α 76.2, β 71.0, γ 87.2
Zr 0.497 0.119 0.707
Zr 0.299 0.999 0.922
Zr 0.547 0.652 0.707
Zr 0.710 0.952 0.771
Zr 0.421 0.887 0.742
Se 0.330 0.717 0.729
Se 0.659 0.821 0.680
Se 0.175 0.925 0.841
Se 0.425 0.452 0.738
Xe 0.294 0.926 0.162
Xe 0.353 0.240 0.105
Xe 0.034 0.086 0.065
Xe 0.872 0.764 0.157
Xe 0.518 0.632 0.137
Xe 0.017 0.202 0.389
Xe 0.698 0.466 0.336
Xe 0.911 0.901 0.388
Xe 0.955 0.639 0.889
Xe 0.675 0.164 0.310
Xe 0.541 0.845 0.375
Xe 0.989 0.378 0.111
N 0.898 0.121 0.853
N 0.252 0.703 0.374
N 0.131 0.192 0.643
N 0.840 0.382 0.613
N 0.698 0.368 0.027
N 0.031 0.516 0.349
N 0.003 0.392 0.775
N 0.987 0.688 0.594
N 0.316 0.409 0.383
N 0.603 0.033 0.114
N 0.214 0.973 0.500
N 0.213 0.592 0.069
N 0.197 0.670 0.080
N 0.373 0.363 0.331
N 0.707 0.032 0.088
N 0.217 0.947 0.430
N 0.024 0.336 0.840
N 0.991 0.578 0.387
N 0.715 0.311 0.980
N 0.908 0.632 0.633
N 0.252 0.640 0.441
N 0.202 0.193 0.567
N 0.748 0.376 0.675
N 0.837 0.077 0.829
Cl 0.443 0.029 0.587
Cl 0.429 0.841 0.927
Cl 0.300 0.182 0.828
Cl 0.497 0.272 0.575
Cl 0.578 0.552 0.862
Cl 0.319 0.483 0.632
Cl 0.542 0.072 0.882
Cl 0.275 0.444 0.883
Cl 0.926 0.939 0.672
Cl 0.732 0.126 0.640
Cl 0.647 0.610 0.544
Cl 0.721 0.857 0.935
Zr has 2 to 5 Cl at 2.36–2.77 Å (uncounted ones from 2.67, among them N); Se has 0 or 2 Cl at 2.13–2.14 Å; N–N contacts of 1.10 Å.
Volume 33.78 Å³/atom. Energy +146.9 meV/atom.

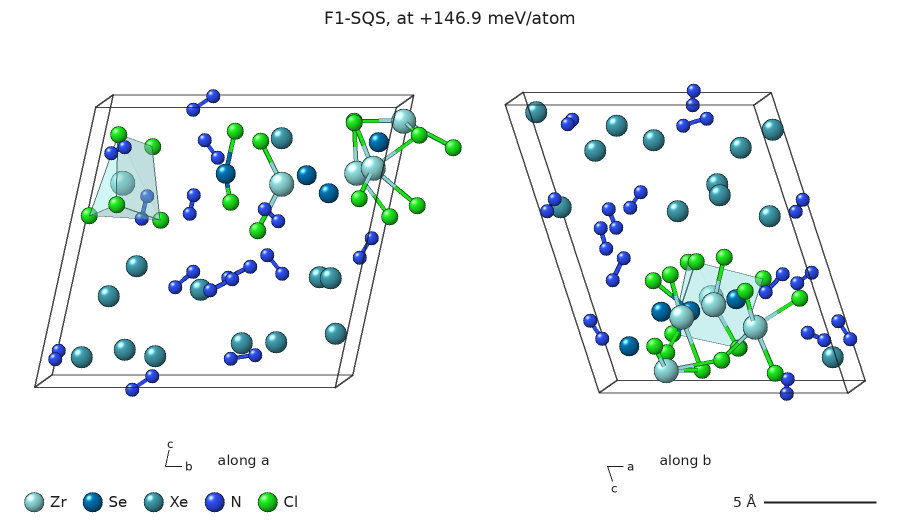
F1-SQS, at +146.9 meV/atom, seen along a (left) and along b (right), with its conventional cell outlined. Polyhedra are drawn round Zr where four to nine neighbours enclose it.

## Competing phases

91 phases of these elements were relaxed in the same potential. They are known or predicted structures, some with an element swapped. The lowest mixture of them with the composition Zr5Se4Xe12N24Cl12, by shares of the atoms, with formation energies in eV per atom:
0.2105 of Xe (Fm-3m), -0.0001
0.1462 of ZrCl4 (P2/c), -1.9257
0.0702 of ZrNCl (R-3m), -1.9616
0.1754 of ZrSe2Cl2 (P-1), -1.4692
0.3977 of N2 (Pa-3), 0.0000
The mixture's formation energy is -0.6770 and that of the lowest state of Zr5Se4Xe12N24Cl12 is -0.6294 eV per atom, so the crystal lies 47.6 meV/atom above the mixture at 0 K, without zero-point energy. At 0 K in this potential, Zr5Se4Xe12N24Cl12 is unstable against decomposition into Xe, ZrCl4, ZrNCl, ZrSe2Cl2 and N2. A competing phase that the list lacks would raise that height.

Other phases, with the space group that each started in, its formation energy in eV per atom and its height in meV per atom above that mixture's plane:
Xe (P63/mmc) 0.000, 0
N2 (P42/mnm) 0.000, 0
ZrSe3 (P21/m) -1.239, 0
ZrCl4 (P2/c) -1.925, 0
N2 (R-3c) 0.002, +2
ZrNCl (Pmmn) -1.909, +52
ZrCl4 (P-1) -1.872, +54
ZrSe5 (Cmcm) -0.791, +70
Zr2SeN2 (P63/mmc) -1.782, +94
ZrSe2 (P-3m1) -1.522, +94
Se (P3221) 0.000, +107
Se (P3121) 0.000, +107
Zr2SeN2 (P-3m1) -1.766, +110
ZrCl4 (Pa-3) -1.805, +121
Se (P21/c) 0.020, +126
Se (P21/c) 0.020, +127
ZrSe4Cl6 (Pccn) -0.965, +176
ZrSe4Cl6 (P42/ncm) -0.965, +176
ZrCl3 (P-1) -1.895, +200
ZrCl3 (P63/mcm) -1.894, +201
ZrCl3 (P63/mcm) -1.890, +206
ZrCl3 (C2/m) -1.831, +264
ZrSeCl (P21/m) -1.704, +293
Zr3N4 (Pnma) -1.668, +319
Zr3N4 (I-43d) -1.651, +336
Zr2Se3 (Cc) -1.576, +342
Zr4N5 (C2/m) -1.713, +348
Zr2Se3 (C2/m) -1.566, +352
Zr2Se3 (P-31c) -1.548, +371
Zr3N4 (R-3m) -1.616, +372
Zr7N8 (P-1) -1.788, +376
Zr5N6 (C2/m) -1.723, +384
Zr3N4 (Fd-3m) -1.599, +388
Se2Cl (Pnma) -0.073, +414
Se3Cl2 (P21/c) -0.134, +430
ZrN (Fm-3m) -1.888, +431
ZrSe2Cl12 (Fdd2) -0.842, +479
Se5Cl3 (P1) -0.051, +484
ZrN (P63/mmc) -1.827, +491
Zr2NCl2 (P-3m1) -1.856, +498
Zr3Se4 (P63/m) -1.541, +508
SeCl (Fdd2) -0.167, +510
SeCl (P21/c) -0.166, +511
SeCl (Aea2) -0.162, +515
Zr3Se4 (C2/m) -1.524, +525
Zr3Se4 (Cmmm) -1.494, +554
ZrCl2 (R3m) -1.821, +556
ZrCl2 (Pmn21) -1.778, +599
ZrCl2 (P21/m) -1.778, +599
NCl (P-1) 0.002, +626
ZrCl2 (R-3) -1.752, +626
Zr5Se6 (P-3m1) -1.528, +638
Zr8N7 (C2/m) -1.786, +688
SeCl4 (C2/c) -0.274, +745
ZrSe (P-6m2) -1.586, +786
Zr6N5 (C2/m) -1.744, +786
Zr4N3 (C2/m) -1.654, +996
Zr3N2 (R-3m) -1.548, +1234
Cl2 (Cmce) 0.000, +1248
Zr3N2 (R-3c) -1.519, +1263
Cl2 (P42/ncm) 0.080, +1328
ZrCl (R-3m) -1.430, +1512
ZrCl (R-3m) -1.430, +1513
ZrCl (C2/m) -1.429, +1514
ZrCl (P-3m1) -1.354, +1589
Zr2N (P42/mnm) -1.327, +1764
Zr2N (Pnnm) -1.327, +1764
Zr2N (I41/amd) -1.325, +1766
Zr2Se (Pnnm) -1.082, +2045
Zr2Se (Pnma) -1.061, +2066
Zr2Se (P63/mmc) -1.041, +2086
Zr5N2 (C2/c) -1.118, +2194
Zr8Se3 (C2/m) -0.879, +2522
Zr3N (Cmme) -0.941, +2537
Zr3Se (P42/n) -0.806, +2698
Zr3Se (I-4) -0.795, +2710
Zr4N (Cmce) -0.795, +2914
Zr9Se2 (Pbam) -0.560, +3253
Zr9Se2 (I41/amd) -0.560, +3254
Zr (Ibam) 0.000, +4637
Zr (P63/mmc) 0.001, +4638
Zr (Fm-3m) 0.045, +4682
Zr (Im-3m) 0.113, +4750

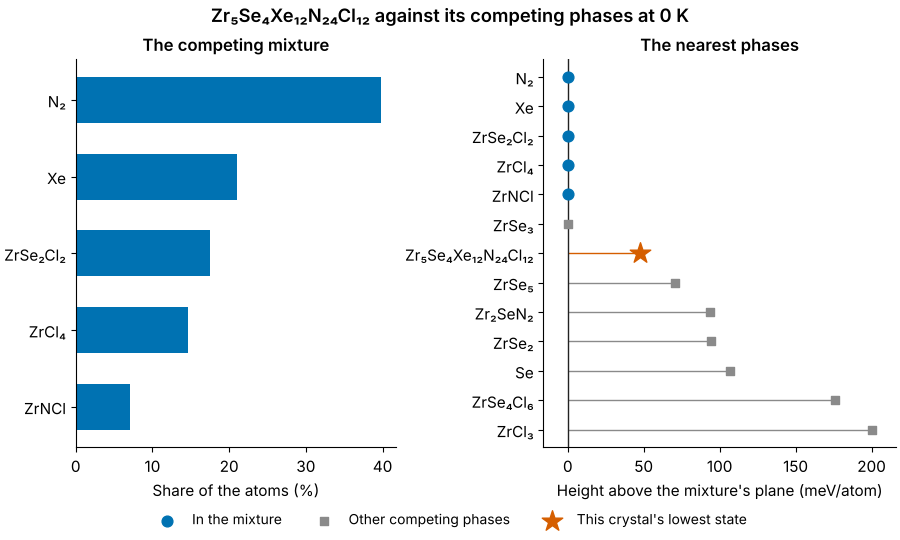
At 0 K the lowest state of Zr5Se4Xe12N24Cl12 lies 47.6 meV/atom above the lowest mixture of the competing phases that were tried, which by shares of the atoms is 40% N2, 21% Xe, 18% ZrSe2Cl2, 15% ZrCl4 and 7.0% ZrNCl. On the right, the lowest form of each nearby phase is set against a plane through the mixture's energies.

## The polymorphs against temperature

A polymorph is one ordered structure, or one framework with all its orderings, and states of nearly the same structure count as one. Its free energy is its static energy, with the free energy of its own orderings if it has any, plus harmonic vibrations, which for a framework are interpolated between those of up to three orderings. The symmetry copies of a framework's lowest ordering don't count as entropy in it, though some may remain where its symmetry wasn't found. Polymorphs don't mix: at each temperature the crystal takes the one of lowest free energy. The harmonic estimate flatters floppy frameworks, above all when hot, and knows nothing of melting. Orderings are worked out for only a few frameworks at most, so any other polymorph has no entropy of mixing, and its free energy is an upper bound.

The polymorphs in order of free energy at 300 K, with the space group (at a tolerance of its own, so it can differ from the other tables') and the volume in Å³/atom of the lowest state, and the energy in meV per atom above the products: static, and then the free energy at 100, 300, 600 and 900 K:
S41, P1, 32.07: +48.6; +54.3, +120.6, +232.0, +370.1
S17, P1, 31.78: +48.0; +54.2, +121.2, +233.6, +372.6 (its lowest state is S9)
S45, P1, 32.06: +48.6; +54.5, +121.2, +233.2, +371.8
S2, P1, 31.85: +47.6; +53.8, +121.3, +234.5, +374.3
S39, P1, 31.87: +48.4; +54.5, +121.4, +233.6, +372.5 (its lowest state is S30)
S69, P1, 32.47: +49.2; +55.2, +121.5, +232.9, +370.9 (its lowest state is S66)
S11, P1, 31.83: +48.0; +54.2, +121.5, +234.4, +374.0
S46, P1, 32.17: +48.6; +54.7, +121.6, +234.0, +373.1 (its lowest state is S43)
S20, P1, 31.90: +48.2; +54.5, +121.8, +234.8, +374.5
S19, P1, 31.92: +48.2; +54.4, +121.9, +235.0, +374.7
S15, P1, 31.99: +48.1; +54.4, +122.0, +235.2, +375.0
S29, P1, 31.88: +48.3; +54.6, +122.0, +235.0, +374.6 (its lowest state is S26)
S16, P1, 31.77: +48.1; +54.5, +122.1, +235.4, +375.4
S190, P1, 32.77: +53.4; +58.0, +122.3, +230.7, +365.7 (soft modes, so its free energy is rough)
S96, P1, 33.01: +50.7; +56.3, +122.4, +233.4, +371.1
F1, P1, 31.77: +47.6; +54.2, +122.4, +236.6, +377.4 (orderings of one framework)
S3, P1, 31.74: +47.7; +54.3, +122.4, +236.6, +377.3
S37, P1, 31.82: +48.5; +54.8, +122.4, +235.8, +375.7
S4, P1, 31.75: +47.7; +54.3, +122.4, +236.6, +377.4
S5, P1, 31.76: +47.7; +54.3, +122.6, +236.9, +377.8
S7, P1, 31.60: +47.9; +54.5, +122.7, +237.0, +377.9
S8, P1, 31.80: +48.0; +54.6, +122.8, +237.0, +377.8
S6, P1, 31.69: +47.8; +54.6, +123.0, +237.5, +378.7
S192, P1, 32.98: +53.5; +58.4, +123.3, +232.4, +368.2 (soft modes, so its free energy is rough)
S194, P1, 32.97: +53.7; +58.6, +123.6, +232.9, +368.8
S225, P1, 32.86: +55.1; +59.4, +123.7, +231.8, +366.5 (soft modes, so its free energy is rough)
S312, P1, 33.07: +56.8; +60.7, +124.2, +231.2, +364.9 (soft modes, so its free energy is rough)
S268, P1, 32.96: +56.0; +60.3, +124.4, +232.3, +366.8 (soft modes, so its free energy is rough)
S299, P1, 33.51: +56.6; +60.7, +124.4, +231.8, +365.8 (soft modes, so its free energy is rough)
S680, P1, 33.87: +61.9; +64.8, +126.3, +230.2, +360.8 (soft modes, so its free energy is rough)
S472, P1, 33.14: +59.2; +63.1, +126.3, +233.0, +366.3 (soft modes, so its free energy is rough)
S638, P1, 33.58: +61.4; +64.7, +126.9, +232.0, +363.8 (soft modes, so its free energy is rough)
S615, P1, 33.40: +61.1; +64.6, +127.4, +233.2, +365.7 (soft modes, so its free energy is rough)
S639, P1, 33.54: +61.4; +64.8, +127.4, +233.0, +365.2 (soft modes, so its free energy is rough)
S898, P1, 34.52: +64.5; +67.5, +129.2, +233.3, +364.1 (soft modes, so its free energy is rough)
S1123, P1, 34.39: +67.6; +70.1, +130.9, +233.8, +363.3 (soft modes, so its free energy is rough)
S1091, P1, 34.63: +67.1; +69.8, +130.9, +234.4, +364.4 (soft modes, so its free energy is rough)
S1215, P1, 34.38: +69.0; +71.2, +131.2, +233.1, +361.5 (soft modes, so its free energy is rough)
S1131, P1, 33.89: +67.8; +70.5, +131.7, +235.2, +365.3 (soft modes, so its free energy is rough)

Would Zr5Se4Xe12N24Cl12 split into other compounds? At each temperature in K, its lowest polymorph, that polymorph's free energy in meV per atom above the products', so that it splits where this is positive, and the reaction:
0 (static): S1, +47.6; 3 Zr5Se4Xe12N24Cl12 → 36 Xe + 5 ZrCl4 + 4 ZrNCl + 6 ZrSe2Cl2 + 68 N (as solid N2)
100: S2, +53.8; 9 Zr5Se4Xe12N24Cl12 → 108 Xe + 25 ZrCl4 + 12 ZrSe3 + 8 ZrNCl + 104 N2 (gas)
200: S41, +81.9; 9 Zr5Se4Xe12N24Cl12 → 108 Xe (gas) + 25 ZrCl4 + 12 ZrSe3 + 8 ZrNCl + 104 N2 (gas)
300: S41, +120.6; 9 Zr5Se4Xe12N24Cl12 → 108 Xe (gas) + 25 ZrCl4 + 12 ZrSe3 + 8 ZrNCl + 104 N2 (gas)
450: S41, +176.5; 9 Zr5Se4Xe12N24Cl12 → 108 Xe (gas) + 25 ZrCl4 + 12 ZrSe3 + 8 ZrNCl + 104 N2 (gas)
600: S680, +230.2; Zr5Se4Xe12N24Cl12 → 12 Xe (gas) + 2 ZrSe2 + 3 ZrCl4 (gas) + 12 N2 (gas)
750: S680, +296.2; Zr5Se4Xe12N24Cl12 → 12 Xe (gas) + 2 ZrSe2 + 3 ZrCl4 (gas) + 12 N2 (gas)
900: S680, +360.8; Zr5Se4Xe12N24Cl12 → 12 Xe (gas) + 2 ZrSe2 + 3 ZrCl4 (gas) + 12 N2 (gas)

In this potential, at 100 K Zr5Se4Xe12N24Cl12 is unstable, and would split into Xe, ZrCl4, ZrNCl, ZrSe3 and N2 gas; at 200, 300 and 450 K it is unstable, and would split into ZrCl4, ZrNCl, ZrSe3, N2 gas and Xe gas; at 600, 750 and 900 K it is unstable, and would split into ZrSe2, N2 gas, Xe gas and ZrCl4 gas. The products are the lowest mixture of the competing phases at each temperature, as ordered harmonic solids or ideal gases at 1 bar. There are no liquids, so a temperature at which a gas appears is rough. They form no solid solutions, which flatters a hot crystal. Nothing here says how fast it would split. ZrCl4 and N2 had over 1% of imaginary modes in a small supercell, which were counted as real, so the products' free energy is rough.

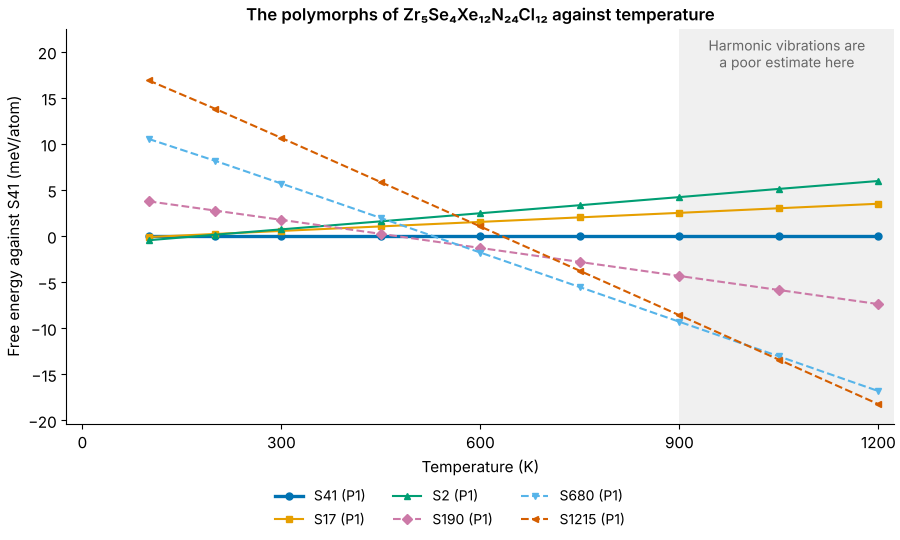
The free energies of the 6 polymorphs that come nearest to the lowest at some temperature up to 900 K, each with harmonic vibrations and any orderings of its own. The lowest is S2 at 100 K, S41 from 200 to 450 K and S680 from 600 to 900 K. The next is S17 at 300 K, 0.6 meV/atom higher, and S1215 at 900 K, 0.7 meV/atom higher. Dashed lines are rough: S190, S680 and S1215 owe much to soft modes, where the harmonic estimate is poor.

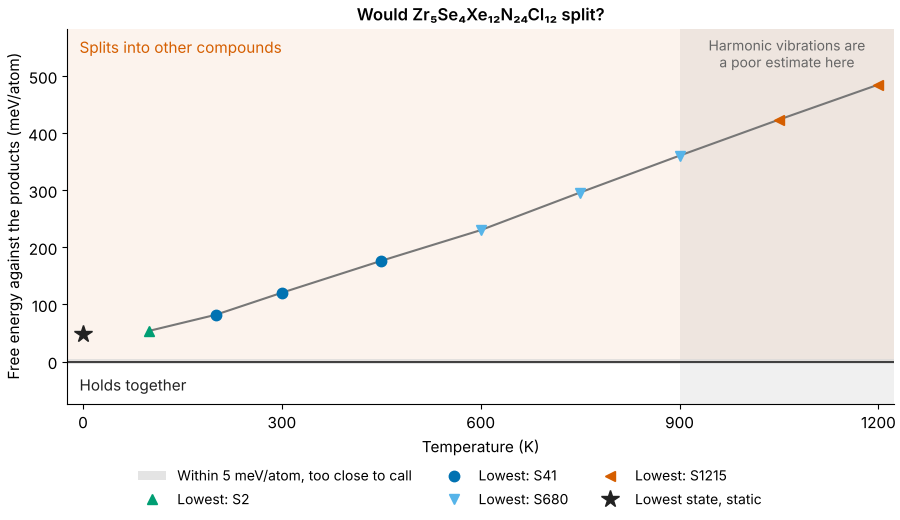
The free energy of the lowest polymorph against the lowest products at each temperature, in the learned potential with harmonic vibrations on both sides. It lies at +120.6 meV/atom at 300 K and +360.8 at 900 K. S680 owes much to soft modes, where the harmonic estimate is poor. The products are ZrCl4, ZrNCl, ZrSe3, N2 gas and Xe gas at 300 K, and ZrSe2, N2 gas, Xe gas and ZrCl4 gas at 900 K. They form no solid solutions, and nothing is allowed to melt.
